# Piezoelectricity, polarisation and second harmonics: Ce2CuSi3S9F, polymorph F1

The nominal charges in Ce2CuSi3S9F are Ce +3, Cu +1, Si +4, S -2 and F -1.

The state of this polymorph that was run is F1-1.

## Strained cells

The point group 2 has no inversion centre, so a strain can polarise the crystal. The relaxed cell was strained in each of the six ways, in both senses, with the atoms held at their fractional places. Each cell gave its polarisation as a Berry phase, its stress and its forces, in r²SCAN+rVV10 with a Hubbard U of 3.66 eV on Ce in our DFT code, on a mesh of 4×3×3 k-points. Shears are engineering strains, and a positive stress is a tension. The phases are along the cell's three vectors, in cycles, and only their changes mean anything. For each cell our DFT code printed the axis, the mesh, and the electronic, ionic and total phases, and returned the stress in GPa, as xx, yy, zz, yz, xz and xy, and the forces in eV/Å:

```
strain xx +1%
b1 4×3×3 -0.02435720 116.02436005 116.00000285
b2 4×3×3 -0.05169355 116.05169253 115.99999898
b3 4×3×3 0.43137100 119.52633290 119.95770390
stress 1.3986 0.5332 0.5454 0.0000 0.0000 0.0205
F1 -0.21299 0.06457 -0.14766
F2 0.21284 -0.06454 -0.14763
Si1 0.03263 -0.03752 -0.06244
Si2 -0.03299 -0.02110 -0.02365
Si3 0.03298 0.02106 -0.02360
Si4 -0.03267 0.03757 -0.06240
Si5 0.05282 0.16147 0.13662
Si6 -0.05269 -0.16148 0.13673
S1 0.04264 -0.07667 0.02094
S2 -0.02744 -0.02924 -0.03250
S3 0.02739 0.02922 -0.03249
S4 -0.04261 0.07667 0.02097
S5 -0.09484 -0.05851 0.07591
S6 0.16084 -0.10434 0.04267
S7 -0.16080 0.10434 0.04267
S8 0.09492 0.05853 0.07591
S9 -0.03849 -0.07293 0.04351
S10 0.09304 -0.01443 0.11508
S11 -0.09295 0.01443 0.11504
S12 0.03854 0.07295 0.04351
S13 -0.00411 0.04117 -0.05151
S14 0.00406 -0.04119 -0.05153
S15 0.00984 -0.00714 -0.06831
S16 -0.00991 0.00716 -0.06838
S17 -0.27823 -0.10079 -0.02580
S18 0.27820 0.10078 -0.02589
Cu1 0.00665 -0.00783 -0.01298
Cu2 -0.00667 0.00784 -0.01298
Ce1 0.02762 0.00526 0.01005
Ce2 -0.02966 -0.00968 -0.01996
Ce3 0.02966 0.00964 -0.01996
Ce4 -0.02763 -0.00524 0.01005

strain xx -1%
b1 4×3×3 -0.02435844 116.02436005 116.00000161
b2 4×3×3 -0.05169399 116.05169253 115.99999854
b3 4×3×3 0.42446524 119.52633290 119.95079814
stress -1.4944 -0.5661 -0.5704 0.0000 -0.0001 -0.0113
F1 0.21859 -0.06605 0.15233
F2 -0.21843 0.06601 0.15230
Si1 -0.03767 0.04041 0.07066
Si2 0.03777 0.02451 0.02400
Si3 -0.03775 -0.02446 0.02396
Si4 0.03773 -0.04046 0.07060
Si5 -0.07354 -0.17350 -0.14222
Si6 0.07340 0.17351 -0.14235
S1 -0.04365 0.08108 -0.02037
S2 0.02737 0.03005 0.03214
S3 -0.02733 -0.03005 0.03212
S4 0.04362 -0.08107 -0.02040
S5 0.09895 0.05914 -0.08257
S6 -0.16863 0.11470 -0.04877
S7 0.16858 -0.11468 -0.04879
S8 -0.09904 -0.05915 -0.08259
S9 0.03299 0.07407 -0.04217
S10 -0.09481 0.01695 -0.12260
S11 0.09466 -0.01694 -0.12258
S12 -0.03303 -0.07409 -0.04217
S13 0.01025 -0.04486 0.05113
S14 -0.01021 0.04486 0.05116
S15 -0.00339 0.01218 0.07188
S16 0.00347 -0.01215 0.07192
S17 0.30511 0.11190 0.02711
S18 -0.30509 -0.11189 0.02720
Cu1 -0.00636 0.00221 0.01573
Cu2 0.00638 -0.00222 0.01574
Ce1 -0.02945 -0.00458 -0.00842
Ce2 0.03449 0.01174 0.02221
Ce3 -0.03444 -0.01178 0.02224
Ce4 0.02946 0.00458 -0.00841

strain yy +1%
b1 4×3×3 -0.02435878 116.02436005 116.00000127
b2 4×3×3 -0.05169340 116.05169252 115.99999912
b3 4×3×3 0.42496042 119.52633290 119.95129332
stress 0.5282 1.3806 0.4429 0.0000 0.0000 0.0577
F1 -0.04889 0.07188 -0.04542
F2 0.04888 -0.07189 -0.04544
Si1 0.03636 0.04432 0.03470
Si2 0.07425 0.03327 -0.02987
Si3 -0.07426 -0.03328 -0.02984
Si4 -0.03633 -0.04431 0.03471
Si5 -0.01272 -0.10353 0.04162
Si6 0.01272 0.10354 0.04159
S1 0.06788 -0.10628 -0.01874
S2 -0.00743 0.16943 -0.05961
S3 0.00741 -0.16946 -0.05960
S4 -0.06789 0.10628 -0.01872
S5 -0.05231 0.02997 0.03490
S6 0.03385 -0.09678 0.02077
S7 -0.03385 0.09679 0.02077
S8 0.05233 -0.02996 0.03489
S9 -0.06349 -0.18377 0.04998
S10 0.02398 0.04361 0.04406
S11 -0.02399 -0.04359 0.04407
S12 0.06352 0.18378 0.04996
S13 0.02715 0.15910 -0.07840
S14 -0.02719 -0.15913 -0.07838
S15 0.02120 0.07780 -0.02949
S16 -0.02121 -0.07779 -0.02948
S17 -0.01867 -0.03861 0.01520
S18 0.01867 0.03861 0.01520
Cu1 -0.00284 0.04225 0.01523
Cu2 0.00285 -0.04224 0.01525
Ce1 0.00293 0.04005 0.01615
Ce2 -0.00218 0.04811 -0.01111
Ce3 0.00220 -0.04814 -0.01110
Ce4 -0.00293 -0.04004 0.01616

strain yy -1%
b1 4×3×3 -0.02436029 116.02436005 115.99999976
b2 4×3×3 -0.05169219 116.05169251 116.00000032
b3 4×3×3 0.43080701 119.52633290 119.95713990
stress -0.5717 -1.4721 -0.4610 0.0000 0.0000 -0.0616
F1 0.04694 -0.07190 0.04242
F2 -0.04694 0.07191 0.04244
Si1 -0.04149 -0.05354 -0.03585
Si2 -0.08130 -0.03653 0.03016
Si3 0.08132 0.03654 0.03015
Si4 0.04146 0.05354 -0.03586
Si5 0.01061 0.12984 -0.04176
Si6 -0.01062 -0.12985 -0.04173
S1 -0.07115 0.11253 0.02077
S2 0.00659 -0.19665 0.06247
S3 -0.00657 0.19667 0.06245
S4 0.07116 -0.11253 0.02075
S5 0.05984 -0.04373 -0.03739
S6 -0.03362 0.10099 -0.02324
S7 0.03362 -0.10099 -0.02325
S8 -0.05985 0.04372 -0.03739
S9 0.06722 0.19120 -0.05222
S10 -0.02715 -0.04936 -0.04604
S11 0.02713 0.04935 -0.04607
S12 -0.06724 -0.19121 -0.05220
S13 -0.03157 -0.16802 0.08284
S14 0.03159 0.16803 0.08283
S15 -0.02337 -0.08409 0.03066
S16 0.02338 0.08410 0.03064
S17 0.02121 0.03763 -0.01543
S18 -0.02120 -0.03763 -0.01542
Cu1 0.00703 -0.05824 -0.01338
Cu2 -0.00704 0.05824 -0.01340
Ce1 -0.00396 -0.04603 -0.01725
Ce2 0.00127 -0.05625 0.01328
Ce3 -0.00126 0.05624 0.01328
Ce4 0.00394 0.04602 -0.01726

strain zz +1%
b1 4×3×3 -0.02436016 116.02436005 115.99999989
b2 4×3×3 -0.05169290 116.05169253 115.99999963
b3 4×3×3 0.42590800 119.52633292 119.95224092
stress 0.5356 0.4385 1.3821 0.0000 0.0000 -0.0598
F1 -0.12424 0.05890 -0.16178
F2 0.12428 -0.05895 -0.16189
Si1 -0.06019 0.05489 0.01785
Si2 -0.08611 0.03828 0.04718
Si3 0.08615 -0.03823 0.04712
Si4 0.06022 -0.05494 0.01780
Si5 -0.11389 0.08073 -0.03018
Si6 0.11380 -0.08071 -0.03028
S1 -0.02955 0.02094 0.20660
S2 -0.03799 -0.02945 -0.09357
S3 0.03799 0.02946 -0.09360
S4 0.02960 -0.02092 0.20658
S5 -0.04356 -0.05716 0.11879
S6 0.03832 0.01606 -0.04474
S7 -0.03836 -0.01604 -0.04470
S8 0.04354 0.05715 0.11872
S9 -0.01524 -0.03568 0.06309
S10 0.08252 -0.03383 0.14879
S11 -0.08256 0.03385 0.14885
S12 0.01523 0.03566 0.06306
S13 0.02187 0.03220 -0.12139
S14 -0.02187 -0.03220 -0.12136
S15 0.08247 -0.03879 -0.25335
S16 -0.08250 0.03879 -0.25329
S17 0.01262 -0.00285 0.02938
S18 -0.01259 0.00287 0.02938
Cu1 0.01968 -0.05691 0.00466
Cu2 -0.01967 0.05690 0.00466
Ce1 0.00353 0.00607 0.06962
Ce2 -0.01335 0.00097 -0.00082
Ce3 0.01338 -0.00099 -0.00081
Ce4 -0.00350 -0.00607 0.06963

strain zz -1%
b1 4×3×3 -0.02435511 116.02436005 116.00000494
b2 4×3×3 -0.05169475 116.05169253 115.99999777
b3 4×3×3 0.42994593 119.52633292 119.95627885
stress -0.5804 -0.4651 -1.4688 0.0000 0.0000 0.0684
F1 0.12685 -0.05900 0.16320
F2 -0.12690 0.05906 0.16332
Si1 0.06561 -0.05794 -0.01518
Si2 0.10191 -0.04051 -0.05906
Si3 -0.10194 0.04046 -0.05895
Si4 -0.06563 0.05801 -0.01514
Si5 0.11966 -0.08443 0.05319
Si6 -0.11954 0.08441 0.05329
S1 0.03579 -0.02684 -0.22734
S2 0.03927 0.03027 0.09129
S3 -0.03929 -0.03030 0.09134
S4 -0.03584 0.02683 -0.22731
S5 0.05008 0.06020 -0.12234
S6 -0.03972 -0.01866 0.04830
S7 0.03976 0.01865 0.04824
S8 -0.05005 -0.06019 -0.12227
S9 0.01608 0.03261 -0.05905
S10 -0.08783 0.03714 -0.15323
S11 0.08783 -0.03715 -0.15331
S12 -0.01606 -0.03258 -0.05901
S13 -0.02415 -0.03205 0.12066
S14 0.02413 0.03203 0.12063
S15 -0.08939 0.04765 0.27080
S16 0.08942 -0.04759 0.27070
S17 -0.01465 0.00326 -0.03420
S18 0.01462 -0.00328 -0.03421
Cu1 -0.02099 0.05942 -0.00354
Cu2 0.02097 -0.05940 -0.00354
Ce1 -0.00462 -0.00513 -0.07278
Ce2 0.01348 -0.00087 -0.00086
Ce3 -0.01346 0.00080 -0.00085
Ce4 0.00460 0.00514 -0.07278

strain yz +2%
b1 4×3×3 -0.02178976 116.02436005 116.00257029
b2 4×3×3 -0.06139819 116.05169254 115.99029435
b3 4×3×3 0.42800911 119.52633289 119.95434200
stress -0.0209 -0.0231 -0.0277 0.9843 -0.1072 0.0026
F1 0.16924 -0.10917 0.12275
F2 0.16609 -0.11183 -0.12326
Si1 0.19858 0.01974 0.07293
Si2 -0.15744 -0.05771 0.07345
Si3 -0.16337 -0.05015 -0.07154
Si4 0.19900 0.03232 -0.08436
Si5 -0.13370 0.07839 0.17569
Si6 -0.13789 0.07460 -0.17140
S1 -0.01476 0.00490 0.00570
S2 -0.03545 -0.14266 -0.04720
S3 -0.03795 -0.14505 0.05447
S4 -0.01631 0.00733 -0.01008
S5 0.05226 0.07492 -0.15083
S6 -0.06392 0.05839 0.00306
S7 -0.06112 0.05673 0.00555
S8 0.04469 0.07241 0.14438
S9 0.06972 0.12088 -0.10270
S10 -0.06227 0.12737 -0.08188
S11 -0.05636 0.12665 0.07887
S12 0.06507 0.11422 0.10567
S13 -0.04657 -0.18053 0.08181
S14 -0.03887 -0.16378 -0.07097
S15 0.03398 -0.09018 -0.10043
S16 0.03597 -0.09295 0.10369
S17 -0.05259 0.02105 -0.04444
S18 -0.05134 0.02509 0.04492
Cu1 0.05186 0.02415 -0.16410
Cu2 0.04988 0.02416 0.15938
Ce1 0.02082 0.07131 -0.00504
Ce2 -0.02191 -0.02964 -0.02089
Ce3 -0.02667 -0.03140 0.02085
Ce4 0.02131 0.07042 -0.00405

strain yz -2%
b1 4×3×3 -0.02692144 116.02436005 115.99743861
b2 4×3×3 -0.04199318 116.05169253 116.00969936
b3 4×3×3 0.42800927 119.52633289 119.95434217
stress -0.0208 -0.0231 -0.0279 -0.9844 0.1072 0.0026
F1 -0.16608 0.11179 -0.12315
F2 -0.16927 0.10922 0.12287
Si1 -0.19900 -0.03228 -0.08423
Si2 0.16337 0.05017 -0.07168
Si3 0.15747 0.05765 0.07338
Si4 -0.19854 -0.01975 0.07303
Si5 0.13794 -0.07466 -0.17150
Si6 0.13361 -0.07837 0.17567
S1 0.01624 -0.00730 -0.01014
S2 0.03797 0.14507 0.05443
S3 0.03542 0.14262 -0.04721
S4 0.01476 -0.00493 0.00567
S5 -0.04465 -0.07239 0.14444
S6 0.06105 -0.05672 0.00555
S7 0.06399 -0.05841 0.00302
S8 -0.05223 -0.07487 -0.15086
S9 -0.06508 -0.11426 0.10572
S10 0.05630 -0.12658 0.07886
S11 0.06223 -0.12739 -0.08194
S12 -0.06970 -0.12081 -0.10265
S13 0.03889 0.16379 -0.07102
S14 0.04656 0.18045 0.08179
S15 -0.03597 0.09305 0.10374
S16 -0.03400 0.09021 -0.10039
S17 0.05128 -0.02508 0.04485
S18 0.05266 -0.02096 -0.04443
Cu1 -0.04984 -0.02414 0.15942
Cu2 -0.05191 -0.02416 -0.16406
Ce1 -0.02131 -0.07042 -0.00400
Ce2 0.02671 0.03129 0.02086
Ce3 0.02193 0.02954 -0.02096
Ce4 -0.02081 -0.07135 -0.00508

strain xz +2%
b1 4×3×3 -0.01431522 116.02436005 116.01004483
b2 4×3×3 -0.05245330 116.05169249 115.99923919
b3 4×3×3 0.42790294 119.52633289 119.95423584
stress -0.0383 -0.0160 -0.0357 -0.1071 1.1793 0.0085
F1 -0.32673 0.15663 -0.28242
F2 -0.34972 0.16899 0.30006
Si1 -0.09695 0.17803 -0.11527
Si2 -0.01535 -0.14860 -0.20217
Si3 -0.03816 -0.15085 0.19858
Si4 -0.11670 0.18018 0.12670
Si5 0.33189 -0.10189 -0.29230
Si6 0.30869 -0.08910 0.27860
S1 0.07307 -0.02205 -0.06212
S2 -0.10908 -0.03777 -0.07985
S3 -0.11768 -0.04349 0.08498
S4 0.07249 -0.02324 0.05781
S5 0.20893 0.03670 -0.15584
S6 0.09925 -0.06256 0.11834
S7 0.10302 -0.06843 -0.12021
S8 0.19227 0.02652 0.13869
S9 0.10011 0.05495 -0.05941
S10 0.24247 -0.04825 0.17002
S11 0.25550 -0.05554 -0.19574
S12 0.10131 0.05155 0.05725
S13 -0.12041 -0.03666 0.06803
S14 -0.11824 -0.03283 -0.06421
S15 -0.18470 0.04172 0.20533
S16 -0.18363 0.03344 -0.17891
S17 -0.05677 -0.04607 -0.01470
S18 -0.05676 -0.04978 0.00646
Cu1 -0.05063 0.04806 0.03792
Cu2 -0.04738 0.04901 -0.02831
Ce1 -0.03025 0.02886 0.02455
Ce2 -0.02544 -0.03131 0.00692
Ce3 -0.02324 -0.03504 -0.00221
Ce4 -0.02118 0.02879 -0.02657

strain xz -2%
b1 4×3×3 -0.03439199 116.02436005 115.98996806
b2 4×3×3 -0.05093687 116.05169253 116.00075566
b3 4×3×3 0.42790553 119.52633289 119.95423841
stress -0.0385 -0.0159 -0.0356 0.1071 -1.1794 0.0086
F1 0.34977 -0.16898 0.29999
F2 0.32669 -0.15665 -0.28249
Si1 0.11680 -0.18021 0.12666
Si2 0.03826 0.15086 0.19850
Si3 0.01526 0.14862 -0.20224
Si4 0.09686 -0.17798 -0.11534
Si5 -0.30845 0.08917 0.27878
Si6 -0.33211 0.10182 -0.29211
S1 -0.07246 0.02319 0.05773
S2 0.11769 0.04347 0.08499
S3 0.10905 0.03777 -0.07984
S4 -0.07313 0.02210 -0.06224
S5 -0.19230 -0.02651 0.13871
S6 -0.10299 0.06838 -0.12014
S7 -0.09928 0.06264 0.11840
S8 -0.20897 -0.03669 -0.15579
S9 -0.10134 -0.05158 0.05727
S10 -0.25560 0.05555 -0.19568
S11 -0.24244 0.04824 0.17008
S12 -0.10012 -0.05493 -0.05936
S13 0.11818 0.03284 -0.06424
S14 0.12041 0.03664 0.06804
S15 0.18354 -0.03340 -0.17882
S16 0.18481 -0.04169 0.20537
S17 0.05655 0.04971 0.00640
S18 0.05697 0.04613 -0.01475
Cu1 0.04737 -0.04899 -0.02833
Cu2 0.05066 -0.04809 0.03790
Ce1 0.02125 -0.02881 -0.02662
Ce2 0.02326 0.03499 -0.00228
Ce3 0.02547 0.03128 0.00688
Ce4 0.03032 -0.02889 0.02453

strain xy +2%
b1 4×3×3 -0.02435602 116.02436005 116.00000403
b2 4×3×3 -0.05169568 116.05169252 115.99999684
b3 4×3×3 0.42736470 119.52633290 119.95369760
stress -0.0108 0.0845 -0.1410 0.0000 -0.0001 1.1240
F1 0.15414 -0.11723 0.16729
F2 -0.15406 0.11723 0.16731
Si1 -0.06836 0.10113 0.16597
Si2 -0.04766 0.15524 -0.14711
Si3 0.04758 -0.15526 -0.14710
Si4 0.06847 -0.10110 0.16593
Si5 0.34275 -0.01544 -0.11686
Si6 -0.34280 0.01544 -0.11679
S1 -0.16891 0.15624 -0.02032
S2 -0.01044 -0.02884 -0.02512
S3 0.01040 0.02878 -0.02510
S4 0.16891 -0.15624 -0.02036
S5 -0.11561 -0.14178 0.03469
S6 -0.23809 0.13501 -0.06298
S7 0.23805 -0.13500 -0.06306
S8 0.11564 0.14181 0.03470
S9 -0.17147 -0.13317 0.06373
S10 -0.05969 0.08174 -0.04787
S11 0.05964 -0.08170 -0.04788
S12 0.17152 0.13322 0.06371
S13 0.12929 0.10038 -0.03714
S14 -0.12933 -0.10044 -0.03712
S15 -0.04111 0.08761 0.04138
S16 0.04112 -0.08760 0.04137
S17 -0.23085 -0.09487 -0.05790
S18 0.23081 0.09487 -0.05796
Cu1 -0.01076 -0.03707 0.06029
Cu2 0.01079 0.03708 0.06033
Ce1 -0.02032 -0.01384 0.02127
Ce2 -0.02285 0.02008 -0.03929
Ce3 0.02287 -0.02014 -0.03927
Ce4 0.02033 0.01388 0.02128

strain xy -2%
b1 4×3×3 -0.02435768 116.02436005 116.00000237
b2 4×3×3 -0.05169306 116.05169254 115.99999947
b3 4×3×3 0.42819379 119.52633290 119.95452669
stress -0.0745 -0.1538 0.1151 0.0000 0.0000 -1.1264
F1 -0.15177 0.11742 -0.16293
F2 0.15169 -0.11741 -0.16295
Si1 0.05339 -0.08953 -0.16136
Si2 0.03307 -0.14634 0.15400
Si3 -0.03296 0.14639 0.15402
Si4 -0.05349 0.08950 -0.16134
Si5 -0.35560 0.01302 0.11457
Si6 0.35566 -0.01304 0.11449
S1 0.15733 -0.13602 0.02188
S2 0.00932 0.03587 0.02672
S3 -0.00930 -0.03583 0.02670
S4 -0.15733 0.13603 0.02191
S5 0.12235 0.14494 -0.04259
S6 0.22279 -0.11647 0.05101
S7 -0.22277 0.11647 0.05106
S8 -0.12240 -0.14497 -0.04261
S9 0.17764 0.14872 -0.06771
S10 0.05266 -0.08595 0.04364
S11 -0.05267 0.08592 0.04363
S12 -0.17768 -0.14877 -0.06768
S13 -0.12954 -0.11109 0.04007
S14 0.12956 0.11114 0.04006
S15 0.04350 -0.08598 -0.04055
S16 -0.04351 0.08604 -0.04058
S17 0.24428 0.10101 0.05776
S18 -0.24424 -0.10101 0.05783
Cu1 0.01063 0.02969 -0.05651
Cu2 -0.01066 -0.02970 -0.05655
Ce1 0.02366 0.01303 -0.01945
Ce2 0.02857 -0.01555 0.04145
Ce3 -0.02851 0.01551 0.04146
Ce4 -0.02367 -0.01304 -0.01943
```

A change of one cycle is a polarisation of one electron's charge times that vector over the volume. For the strain yz the phases change by 0.00513, -0.01941, 0.00000 over 4%. Multiplying by the unstrained vectors, dividing by 714.09 Å³ and by the strain, and taking 1 e/Å² as 16.022 C/m² gives -0.012, -0.100, 0.000 C/m² along x, y and z. Here and below a 3×6 matrix has the polarisation along x, y and z as rows and the strains xx, yy, zz, yz, xz and xy as columns. With the atoms held, and averaged over the symmetry, the piezoelectric tensor e in C/m² is:

```
 0.000   0.000   0.000  -0.012   0.077   0.000
 0.000   0.000   0.000  -0.100  -0.008   0.000
 0.085  -0.072  -0.050   0.000   0.000  -0.005
```

Real atoms don't stay put. The strain's forces on them, Λ, shift them by Φ⁻¹Λ, where Φ is the force constants, and the Born charges turn those shifts into a polarisation. The shifts, in Å for a strain of 1, are the following for one atom of each site, along x, y and z:

| Site | xx | yy | zz | yz | xz | xy |
| --- | --- | --- | --- | --- | --- | --- |
| F1 | -3.15 -1.47 0.47 | 0.16 3.26 -1.57 | 0.02 0.03 -3.47 | -0.04 -1.77 -0.92 | -1.19 0.17 -1.05 | -1.13 -0.69 0.02 |
| Si1 | -0.14 0.68 0.18 | -2.06 0.11 -0.99 | -1.22 -0.40 0.65 | 0.04 0.20 0.50 | 0.44 0.01 -0.01 | -0.10 -0.27 -0.18 |
| Si2 | -0.72 0.21 0.59 | 0.74 0.08 0.71 | 1.88 0.71 -0.88 | 0.16 0.10 0.50 | 0.45 0.00 0.37 | 0.26 0.10 0.22 |
| Si5 | 0.43 -0.32 -0.29 | 1.07 -0.73 -1.33 | 1.21 0.49 -1.39 | 0.02 -0.59 0.84 | -0.74 -0.04 0.54 | 0.94 -0.23 -0.30 |
| S1 | 1.00 -0.86 0.36 | -0.79 -1.25 -0.80 | -2.61 -0.88 0.12 | 0.32 0.33 -0.74 | 0.57 0.25 -0.68 | -0.92 0.64 -0.40 |
| S2 | -0.88 -0.41 0.12 | 3.19 0.87 -3.31 | 1.89 0.54 -1.50 | -0.23 -1.20 0.02 | -1.08 -0.24 0.37 | 0.12 -0.18 -0.41 |
| S5 | -0.55 -0.42 0.36 | 0.15 -0.51 1.43 | -0.98 -0.37 1.31 | -0.05 0.44 -1.13 | 1.34 0.21 -0.34 | -0.91 -1.17 -0.19 |
| S6 | 1.65 -1.31 -0.91 | 1.40 -2.54 -1.62 | 1.56 1.04 1.03 | 0.00 0.49 -0.83 | 0.73 0.17 0.99 | -1.03 0.39 0.12 |
| S9 | -0.50 -0.45 0.73 | 1.20 -1.96 0.34 | 1.98 0.41 -0.04 | 0.07 0.24 -0.81 | 0.95 0.02 0.16 | -0.55 0.01 0.79 |
| S10 | 0.29 0.93 1.05 | -1.62 2.48 -0.32 | -0.57 0.21 1.36 | 0.23 1.44 0.28 | 1.73 0.26 0.10 | 0.13 0.60 -0.49 |
| S13 | -0.79 -0.39 -0.34 | 2.00 2.38 0.62 | 0.52 0.54 -0.48 | -0.28 -0.64 -0.59 | -0.57 -0.24 -0.20 | 1.41 0.54 0.19 |
| S15 | -1.06 0.17 0.05 | 1.93 0.85 1.18 | 2.16 0.33 -2.04 | 0.23 -0.26 0.24 | -1.16 -0.05 0.39 | -0.03 0.04 0.34 |
| S17 | -0.11 -2.62 -1.84 | 0.18 0.39 1.57 | 0.71 1.20 1.72 | -0.35 0.07 1.05 | -0.62 -0.71 -0.10 | 0.60 -1.12 -0.27 |
| Cu1 | 1.96 0.40 0.02 | 1.95 2.94 1.81 | 1.30 -0.24 1.28 | -0.29 0.24 -2.16 | -1.01 0.06 0.32 | -0.15 0.36 0.81 |
| Ce1 | -0.10 -0.35 -0.17 | 0.93 0.58 2.65 | 1.47 0.24 2.68 | 0.07 1.01 0.01 | 0.21 0.39 0.12 | 0.04 -0.17 0.40 |
| Ce2 | -0.47 -0.14 -0.38 | -1.75 0.79 -0.36 | -1.30 -0.56 -0.35 | 0.10 -0.09 0.27 | -0.04 -0.28 -0.39 | -0.29 0.57 -0.67 |

They add this to e, in C/m²:

```
 0.000   0.000   0.000   0.022  -0.092   0.000
 0.000   0.000   0.000   0.189   0.074   0.000
-0.048   0.321   0.325   0.000   0.000  -0.088
```

So the whole tensor is:

```
 0.000   0.000   0.000   0.010  -0.015   0.000
 0.000   0.000   0.000   0.089   0.066   0.000
 0.037   0.249   0.275   0.000   0.000  -0.093
```

Its largest entry has a size of 0.28 ± 0.01 C/m². Worked out again, it changes by 0.003 with every frequency raised by 0.07%, as the tests moved the first frozen mode, with its noise added in quadrature.

The same shifts lower the elastic constants by ΛᵀΦ⁻¹Λ/V, from a mean of 143.3 GPa for C₁₁, C₂₂ and C₃₃ with the atoms held to 57.4. At zero field, in GPa, they are:

```
71.0  31.1  27.3   0.0   0.0   3.2
31.1  48.5  24.5   0.0   0.0   2.3
27.3  24.5  52.6   0.0   0.0  -3.2
 0.0   0.0   0.0  18.7  -3.9   0.0
 0.0   0.0   0.0  -3.9  15.8   0.0
 3.2   2.3  -3.2   0.0   0.0  21.5
```

The response to a stress is d = e C⁻¹, in pC/N:

```
 0.00   0.00   0.00   0.37  -0.86   0.00
 0.00   0.00   0.00   5.96   5.66   0.00
-3.24   5.26   4.23   0.00   0.00  -3.79
```

Over all directions, the largest longitudinal coefficient, the charge on two faces for a force across them, is 5.5 ± 0.2 pC/N, along (0.06, 0.69, 0.72). Worked out again, it changes by 0.11 with every frequency raised by 0.07%, as the tests moved the first frozen mode, with its noise added in quadrature; by 0.01 with the field's response from the other k-mesh. In quadrature those give 0.11. The strained cells' mesh, cutoff and step weren't tested, and aren't in these error bars. In Kelvin's form, which doubles the shear constants, the lowest eigenvalue of the elastic constants is 23.7 GPa.

The log of the vibrations tells of the spins and the U.

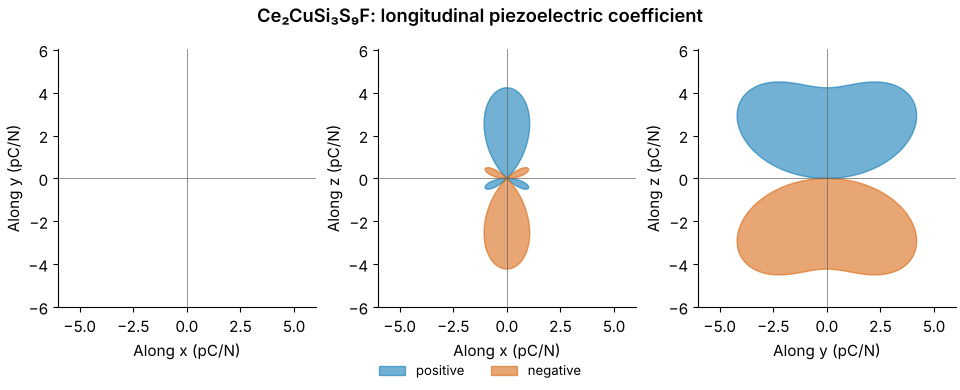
The longitudinal piezoelectric coefficient of polymorph F1 of Ce2CuSi3S9F in the three Cartesian planes. The distance from the centre is its size along that direction, and the colour its sign. A plane that looks empty has almost none.

## Polarisation

The point group 2 is polar. A polarisation has a meaning only against a non-polar reference, and the nearest centrosymmetric arrangement that was found in this cell needs an atom to move by 1.79 Å, so none is given.

## Second harmonics

The second-harmonic coefficients weren't calculated, since third-order perturbation theory was used only without spin.

The error bars are numerical, and rounded up. They leave out the functional's own error, which is usually the larger, and all effects of temperature.

```
Our DFT code, r²SCAN+rVV10+U with spin, the stress and forces of a strained cell: 32 atoms (P2_1 at rest), 4×3×3 k-points, 500 eV, 67 s (median of 12 runs) on one NVIDIA H100 GPU
```

## Limits

All values are at 0 K, for a single domain.
